# Growing a film: the amorphous limit and substrates: Na9CaCu9Hg6Pd2Br36, polymorph F1

The nominal charges in Na9CaCu9Hg6Pd2Br36 are Na +1, Ca +2, Cu +1, Hg +2, Pd +2 and Br -1.

Five copies of S1, of 126 atoms each, were melted in the learned potential at 1600 K, which is superheated and no melting point, and held there for 8 ps. Each liquid was relaxed as it stood, and also cooled from 1200 to 320 K at 27.5 K/ps and then relaxed.

To melt it, the crystal was expanded and heated in steps. The slowest element's mean square displacement in each step, as the median of the five, and then in each held liquid over its second half:
```
1200 K  1.73 Å²
1600 K  5.60 Å²
in the liquids: 11.7 6.2 4.2 8.2 11.1 Å²
```

Energies in meV/atom at 0 K. Strongest Bragg peak (S1 has 0.81; above 0.5 not counted as a glass). Share of the nominal anions bonded to another one.
```
melt  quench   E - E(S1)  V/V(S1)  Bragg peak  paired anions
   1  at once      +59.0     1.08        0.15           0.00
   2  at once      +40.4     1.04        0.17           0.00
   3  at once      +52.5     1.05        0.22           0.00
   4  at once      +42.5     1.07        0.19           0.00
   5  at once      +49.3     1.07        0.18           0.00
   1  cooled       +38.6     1.08        0.15           0.00
   2  cooled       +34.8     1.05        0.14           0.00
   3  cooled       +40.0     1.04        0.17           0.00
   4  cooled       +42.8     1.05        0.24           0.00
   5  cooled       +31.1     1.05        0.12           0.00
at once: 5 glasses, lowest +40.4, mean +48.7, standard deviation 7.6
cooled: 5 glasses, lowest +31.1, mean +37.5, standard deviation 4.6
```

The samples are small and were cooled in picoseconds, so a real amorphous film would lie lower, and the limit is an upper bound. The standard deviation is between melts, and leaves out the error of the potential. Only lattices were compared, with nothing calculated of the interface or of reactions at it. Matches in large cells often arise by chance.

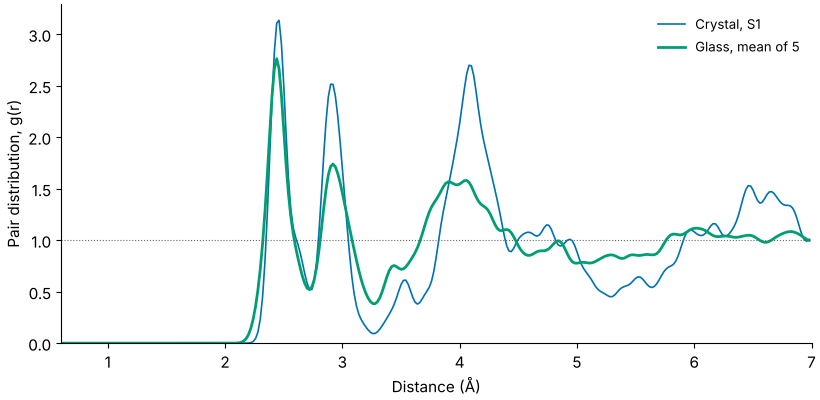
The pair distribution of all atoms in S1 and in the cooled glasses, broadened by 0.05 Å.

Each close polymorph's matches follow. Planes are indexed in the conventional cell on the first line, and a positive strain stretches the film.

```
F1: P1, a b c 11.907 12.246 14.121, angles 106.2 105.1 110.2, from DFT, at this ordering's positions with shared sites taken as one
substrates that match: 0 of 29
```

```
S6: P1, a b c 11.889 12.407 14.021, angles 106.1 105.2 110.8, from DFT
substrates that match: 0 of 29
```

```
S15: P1, a b c 11.984 12.447 13.995, angles 106.0 104.9 111.2, from DFT
substrates that match: 0 of 29
```

```
S11: P1, a b c 11.899 12.396 14.004, angles 105.9 105.6 110.5, from DFT
substrates that match: 0 of 29
```

```
S12: P1, a b c 11.988 12.378 13.909, angles 105.9 104.7 111.1, from DFT
substrates that match: 0 of 29
```

```
F2: P1, a b c 11.890 12.390 14.100, angles 105.7 105.5 110.6, from DFT, at this ordering's positions with shared sites taken as one
substrates that match: 0 of 29
```

```
S89: P1, a b c 12.032 12.359 14.177, angles 105.9 105.4 111.0, from DFT
substrates that match: 0 of 29
```

```
S57: P1, a b c 11.886 12.359 14.334, angles 106.6 105.0 110.6, from DFT
substrates that match: 0 of 29
```

```
S7: P1, a b c 11.830 12.342 14.268, angles 106.4 104.9 110.3, from DFT
substrates that match: 0 of 29
```

```
F3: P1, a b c 11.888 12.382 14.295, angles 106.1 105.7 110.4, from DFT, at this ordering's positions with shared sites taken as one
substrates that match: 0 of 29
```

```
S10: P1, a b c 11.828 12.514 14.241, angles 106.7 104.9 110.6, from DFT
substrates that match: 0 of 29
```
